# Electron–phonon coupling and superconductivity: Sc2Ti3Si3H30, polymorph S52

The nominal charges in Sc2Ti3Si3H30 are Sc +3, Ti +4, Si +4 and H -1.

## Electron–phonon coupling and superconductivity of Sc2Ti3Si3H30 in polymorph S52

Structure: S52 (P1), 38 atoms

Phonons scatter a metal's electrons between states at the Fermi level, and the strength λ of that scattering sets their extra mass and whether they pair. It is λ = N Σ ⟨|∂H/∂q|²⟩/ω², summed over the modes of a supercell, where N is its density of states for one spin, q is a mode's mass-weighted amplitude, and the mean is over pairs of states at the Fermi level.

The modes are sorted by frequency into groups. A group's modes are displaced together, each by A/ω with a random sign, so that the mean square change ΔH of the Hamiltonian is A² times the group's sum, apart from cross terms that average out over patterns of signs. A is set so that no atom moves by more than 0.04 Å. VASP calculates each arrangement forward and reversed. Its Hamiltonian is rebuilt among the states at rest within 2 eV of the Fermi level, from its levels and the overlaps of the smooth orbitals, and ΔH is half the difference of the two.

Gaussians stand for the Fermi surface, and their width is their standard deviation. S is the weighted sum of |ΔH|² over pairs of different states, and P their weight. Pairs that lie too close in wave vector for the supercell to tell apart have the rest of the weight, n² − P, where n is the mesh's own density of states. They take D, the variance of the states' own shifts. So the mean square is [S + (n² − P) D]/n², or S/P where P exceeds n².

The modes are those of the learned potential PET-MAD. The same runs correct their stiffness: r is DFT's restoring work on a group, −Σ F·u over the atoms' forces and displacements, over the potential's, which is A² for each mode. A group's coupling is then λ = N × mean square/(A² r), and its frequency is the potential's times √r.

### The density of states

The electron density of the primitive cell of 38 atoms was converged on a mesh of 8×5×1, in r²SCAN+rVV10:

```
ENCUT = 500
EDIFF = 3.8e-06
NBANDS = 85
ISMEAR = 0
SIGMA = 0.15
METAGGA = R2SCAN
LUSE_VDW = True
BPARAM = 11.95
CPARAM = 0.0093
ISYM = -1
```

```
       N       E                     dE             d eps       ncg     rms          rms(c)
DAV:   1    -0.207407260459E+03   -0.20741E+03   -0.62125E+00  6000   0.119E+01    0.482E+00
DAV:   2    -0.210540915310E+03   -0.31337E+01   -0.52892E+01  6855   0.240E+01    0.107E+01
DAV:   3    -0.206943836816E+03    0.35971E+01   -0.17474E+01  6585   0.151E+01    0.432E+00
DAV:   4    -0.206873214220E+03    0.70623E-01   -0.11917E+00  6720   0.481E+00    0.226E+00
DAV:   5    -0.206861706121E+03    0.11508E-01   -0.16800E-01  6210   0.207E+00    0.160E+00
DAV:   6    -0.206870570382E+03   -0.88643E-02   -0.20722E-01  6690   0.192E+00    0.851E-01
DAV:   7    -0.206857278843E+03    0.13292E-01   -0.12556E-01  6195   0.134E+00    0.255E-01
DAV:   8    -0.206856644100E+03    0.63474E-03   -0.11057E-02  6090   0.531E-01    0.156E-01
DAV:   9    -0.206856316805E+03    0.32729E-03   -0.15089E-03  6240   0.201E-01    0.474E-02
DAV:  10    -0.206856224487E+03    0.92318E-04   -0.18133E-04  6300   0.820E-02    0.324E-02
DAV:  11    -0.206856148024E+03    0.76463E-04   -0.20965E-04  5970   0.793E-02    0.182E-02
DAV:  12    -0.206856135487E+03    0.12537E-04   -0.79085E-05  4620   0.363E-02    0.768E-03
DAV:  13    -0.206856128169E+03    0.73176E-05   -0.10768E-05  5010   0.235E-02    0.327E-03
DAV:  14    -0.206856127846E+03    0.32317E-06   -0.16312E-05  4410   0.171E-02
   1 F= -.20685613E+03 E0= -.20683704E+03  d E =-.381698E-01
 E-fermi :   0.9730
```

With that density and the kinetic-energy density held, the levels were found again on a mesh of 16×9×2, where the electrons fill them to 1.0084 eV. That mesh gives:

| Gaussians' width (eV) | States per eV, spin and cell at the Fermi level |
| --- | --- |
| 0.05 | 1.9339 |
| 0.1 | 1.7951 |
| 0.15 | 1.9104 |
| 0.2 | 2.1082 |
| 0.3 | 2.3760 |

With Gaussians of 0.1 eV, from −1 to +1 eV about the Fermi level in steps of 0.05 eV, it is:

```
1.455 1.448 1.424 1.492 1.693 1.963 2.200 2.344 2.422 2.516 2.685 2.882 2.975 2.873 2.624 2.359 2.171 2.061 1.980 1.893 1.795 1.717 1.724 1.895 2.278 2.839 3.430 3.841 3.925 3.706 3.323 2.911 2.545 2.280 2.198 2.369 2.769 3.266 3.695 3.943 4.003
```

λ and the Sommerfeld coefficient take the density of states at 0.1 eV, 0.094 per eV and atom, the narrowest width that agrees within a tenth with the 0.090 of the carriers' calculation, which interpolates the bands and smears them as at 300 K. Their difference is taken as its error, which that choice keeps under a tenth.

### The main supercell, of 152 atoms

Its vectors are 8.49, 8.49 and 25.13 Å long. The potential's phonons, in THz, are:

```
5.09i 5.08i 4.14i 3.54i 3.01i 2.79i 2.79i 2.77i 2.34i 2.31i 2.31i 2.15i 1.63i 1.63i 1.09i 0.99i
0.88i 0.88i 0.76i 0.49i 0.86 0.97 1.06 1.06 1.07 1.45 1.56 1.70 1.70 1.89 1.89 1.95
1.95 2.03 2.07 2.07 2.08 2.17 2.27 2.31 2.31 2.32 2.40 2.45 2.45 2.46 2.59 2.60
2.60 2.63 2.68 2.70 2.70 2.87 2.92 2.92 2.93 3.04 3.05 3.05 3.06 3.18 3.18 3.24
3.31 3.36 3.41 3.43 3.43 3.46 3.46 3.47 3.51 3.51 3.52 3.74 3.78 3.81 3.81 3.81
3.85 3.85 3.90 3.91 3.93 3.93 4.09 4.09 4.09 4.12 4.16 4.16 4.20 4.22 4.25 4.25
4.29 4.43 4.43 4.44 4.52 4.52 4.55 4.57 4.60 4.60 4.62 4.69 4.72 4.72 4.73 4.76
4.76 4.79 4.86 4.86 4.90 4.90 4.93 4.94 5.00 5.00 5.01 5.06 5.06 5.06 5.13 5.13
5.16 5.19 5.22 5.24 5.24 5.26 5.39 5.39 5.40 5.47 5.49 5.49 5.51 5.51 5.58 5.59
5.61 5.63 5.63 5.70 5.70 5.73 5.74 5.74 5.74 5.82 5.82 5.86 5.89 5.89 5.90 5.96
5.96 5.96 6.02 6.14 6.20 6.21 6.29 6.33 6.35 6.35 6.37 6.37 6.38 6.40 6.42 6.42
6.44 6.44 6.48 6.48 6.51 6.59 6.61 6.61 6.62 6.65 6.65 6.73 6.73 6.77 6.82 6.85
6.87 6.88 6.88 7.01 7.04 7.06 7.06 7.08 7.09 7.12 7.12 7.18 7.22 7.33 7.34 7.34
7.34 7.36 7.43 7.47 7.49 7.49 7.50 7.55 7.55 7.61 7.61 7.61 7.70 7.87 7.88 7.97
7.97 8.01 8.01 8.12 8.12 8.14 8.18 8.18 8.19 8.37 8.37 8.38 8.61 8.62 8.62 8.66
8.66 8.73 8.74 8.74 8.96 9.05 9.14 9.19 9.27 9.28 9.28 9.51 9.60 9.62 9.62 9.74
9.75 9.76 9.86 9.87 9.87 10.13 10.35 10.37 10.37 10.44 10.44 10.45 10.50 10.50 10.55 10.73
10.75 10.83 10.85 10.85 10.98 11.10 11.33 11.34 11.34 11.43 11.53 11.53 11.64 11.75 11.75 11.99
12.08 12.08 12.11 12.52 13.98 14.05 14.15 14.24 14.24 14.27 14.83 14.89 15.06 15.06 15.12 15.12
15.22 15.29 16.70 16.70 17.18 18.80 18.93 18.93 19.01 19.69 20.61 20.61 21.19 22.62 22.62 22.62
22.68 22.96 22.99 23.05 23.05 23.86 23.96 23.96 24.13 25.80 26.20 26.20 26.44 26.48 26.48 26.75
26.81 26.85 26.98 26.98 27.31 27.96 28.09 28.09 28.18 28.33 28.63 28.63 28.88 29.47 29.59 29.59
30.18 31.77 31.79 31.79 31.85 31.85 31.85 31.99 32.36 33.09 33.24 33.30 33.33 33.58 33.58 33.89
33.89 34.32 34.62 34.62 34.80 37.28 37.28 37.33 37.46 41.85 42.08 42.08 42.37 42.37 42.41 42.58
42.98 44.13 44.39 44.39 44.63 44.88 44.88 45.02 45.15 45.77 46.11 46.18 46.18 47.33 47.83 47.89
47.89 49.09 49.12 49.12 49.19 58.18 58.29 58.29 58.31 66.25 66.35 66.35 66.48 127.27 127.44 127.44
127.49 129.92 130.13 130.13 130.14 130.44 130.53 130.55 130.57 130.57 130.59 130.65 130.69 130.69 130.73 130.73
130.73 131.11 131.16 131.16 131.16 131.16 131.21 131.23 131.24 131.24 131.39 131.42 131.42 131.46 131.47 131.50
131.50 131.71 131.75 131.76 131.76
```

| Group | Modes | From (THz) | To (THz) | Geometric mean (THz) | Share on H | Share on Si | Share on Sc | Share on Ti |
| --- | --- | --- | --- | --- | --- | --- | --- | --- |
| 1 | 46 | 0.86 | 3.36 | 2.21 | 0.85 | 0.08 | 0.03 | 0.04 |
| 2 | 139 | 3.41 | 7.22 | 5.24 | 0.71 | 0.08 | 0.09 | 0.12 |
| 3 | 104 | 7.33 | 17.18 | 10.03 | 0.58 | 0.19 | 0.08 | 0.15 |
| 4 | 100 | 18.80 | 58.31 | 32.69 | 0.99 | 0.00 | 0.00 | 0.00 |
| 5 | 44 | 66.25 | 131.76 | 122.83 | 1.00 | 0.00 | 0.00 | 0.00 |

At rest, on a 3×3×1 mesh of 5 distinct wave vectors, VASP gave the lines below. Each batch of displaced runs had its own run at rest, so n and P can differ in their last digits from those shown.

```
       N       E                     dE             d eps       ncg     rms          rms(c)
DAV:   1    -0.831371670203E+03   -0.83137E+03   -0.20994E+01  5580   0.166E+01    0.116E+01
DAV:   2    -0.844368777992E+03   -0.12997E+02   -0.52259E+01  6075   0.249E+01    0.353E+01
DAV:   3    -0.827574243534E+03    0.16795E+02   -0.61521E+01  5460   0.327E+01    0.925E+00
DAV:   4    -0.827600710172E+03   -0.26467E-01   -0.35069E+00  6060   0.577E+00    0.550E+00
DAV:   5    -0.827556043953E+03    0.44666E-01   -0.70409E-01  6000   0.271E+00    0.438E+00
DAV:   6    -0.827483627162E+03    0.72417E-01   -0.66286E-01  6060   0.303E+00    0.310E+00
DAV:   7    -0.827465972028E+03    0.17655E-01   -0.81654E-01  6075   0.291E+00    0.220E+00
DAV:   8    -0.827407876727E+03    0.58095E-01   -0.30727E-01  5895   0.186E+00    0.108E+00
DAV:   9    -0.827397014991E+03    0.10862E-01   -0.89121E-02  5970   0.991E-01    0.596E-01
DAV:  10    -0.827394790542E+03    0.22244E-02   -0.15387E-02  5850   0.538E-01    0.327E-01
DAV:  11    -0.827393898348E+03    0.89219E-03   -0.62097E-03  5955   0.365E-01    0.161E-01
DAV:  12    -0.827393669998E+03    0.22835E-03   -0.26848E-03  5745   0.212E-01    0.104E-01
DAV:  13    -0.827393492117E+03    0.17788E-03   -0.77849E-04  5625   0.134E-01    0.508E-02
DAV:  14    -0.827393383502E+03    0.10861E-03   -0.22409E-04  5490   0.695E-02    0.382E-02
DAV:  15    -0.827393333540E+03    0.49962E-04   -0.15777E-04  4890   0.557E-02    0.217E-02
DAV:  16    -0.827393287799E+03    0.45741E-04   -0.33725E-05  3555   0.331E-02    0.108E-02
DAV:  17    -0.827393269949E+03    0.17851E-04   -0.47584E-05  4110   0.302E-02    0.123E-02
DAV:  18    -0.827393261323E+03    0.86252E-05   -0.25738E-05  3555   0.243E-02
   1 F= -.82739326E+03 E0= -.82729970E+03  d E =-.187125E+00
 E-fermi :   1.0024
```

The root mean square force is 0.024 eV/Å. The levels within 0.45 eV of the Fermi level, measured from it, are:

```
Γ: −0.071 0.053 0.053 0.173 0.300 0.308 0.438
(0, 0.333, 0): −0.396 −0.359 −0.335 −0.200 −0.033 −0.016 0.265 0.341 0.375 0.381
(0.333, −0.333, 0): −0.413 −0.302 −0.299 −0.245 0.031 0.032 0.091 0.312 0.315 0.324
(0.333, 0, 0): −0.390 −0.365 −0.330 −0.199 −0.030 −0.016 0.265 0.323 0.372 0.388
(0.333, 0.333, 0): −0.369 −0.322 −0.260 −0.147 −0.033 0.333 0.373 0.449
```

With Gaussians of 0.15 eV this mesh has n = 7.9687 states per eV and spin, and its pairs of different states have the weight P = 50.0383 per eV².

As an example of the elements, these are the sizes in meV of pattern 1's ΔH among the levels nearest the Fermi level at (0.333, −0.333, 0), which lie at −0.302, −0.299, −0.245, 0.031, 0.032 and 0.091 eV:

```
Group 1
   0.25    0.04    0.32    0.12    0.10    0.86
   0.04    0.40    0.27    0.11    0.11    1.05
   0.32    0.27    0.85    0.63    0.68    0.14
   0.12    0.11    0.63    0.44    0.25    0.58
   0.10    0.11    0.68    0.25    0.46    0.49
   0.86    1.05    0.14    0.58    0.49    0.25
Group 2
   1.60    0.33    1.42    0.62    0.94    0.21
   0.33    1.56    1.47    1.22    0.10    0.53
   1.42    1.47    0.55    0.52    1.45    0.52
   0.62    1.22    0.52    0.00    0.79    0.75
   0.94    0.10    1.45    0.79    0.24    0.34
   0.21    0.53    0.52    0.75    0.34    2.20
Group 3
   2.86    1.76    0.85    0.73    1.37    1.05
   1.76    2.43    1.99    0.97    0.40    1.81
   0.85    1.99    5.41    1.83    1.71    0.63
   0.73    0.97    1.83    3.92    1.57    0.70
   1.37    0.40    1.71    1.57    4.63    0.39
   1.05    1.81    0.63    0.70    0.39    2.35
Group 4
   9.51    0.67    1.95    1.13    1.92    0.39
   0.67    9.83    2.19    1.43    1.28    0.66
   1.95    2.19   13.72    1.37    2.12    0.54
   1.13    1.43    1.37    5.69    2.75    1.03
   1.92    1.28    2.12    2.75    7.61    0.83
   0.39    0.66    0.54    1.03    0.83    7.95
Group 5
   3.75    0.10    0.36    0.48    0.09    0.07
   0.10    3.85    0.28    0.34    0.26    0.02
   0.36    0.28    3.90    0.20    0.25    0.04
   0.48    0.34    0.20    3.60    0.12    0.11
   0.09    0.26    0.25    0.12    3.55    0.10
   0.07    0.02    0.04    0.11    0.10    4.00
```

Pattern 1. VASP's last line for each group, forward and then reversed:

```
   1 F= -.82739258E+03 E0= -.82729904E+03  d E =-.187077E+00
   1 F= -.82739347E+03 E0= -.82729988E+03  d E =-.187196E+00
   1 F= -.82739291E+03 E0= -.82729927E+03  d E =-.187275E+00
   1 F= -.82739088E+03 E0= -.82729739E+03  d E =-.186980E+00
   1 F= -.82738791E+03 E0= -.82729422E+03  d E =-.187381E+00
   1 F= -.82738746E+03 E0= -.82729401E+03  d E =-.186905E+00
   1 F= -.82736022E+03 E0= -.82726585E+03  d E =-.188746E+00
   1 F= -.82736031E+03 E0= -.82726753E+03  d E =-.185556E+00
   1 F= -.82702760E+03 E0= -.82693401E+03  d E =-.187177E+00
   1 F= -.82702227E+03 E0= -.82692872E+03  d E =-.187100E+00
```

| Group | A² (meV) | DFT's work (meV) | S (meV²/eV²) | D (meV²) | Mean square (meV²) | Its λ |
| --- | --- | --- | --- | --- | --- | --- |
| 1 | 0.0101 | 0.69 | 11.446 | 0.036 | 0.188 | 0.1058 |
| 2 | 0.0254 | 3.00 | 24.950 | 0.672 | 0.535 | 0.1782 |
| 3 | 0.1217 | 12.47 | 67.394 | 1.249 | 1.326 | 0.0877 |
| 4 | 0.6433 | 66.14 | 135.435 | 6.206 | 3.448 | 0.0373 |
| 5 | 16.7689 | 739.05 | 1.781 | 0.090 | 0.047 | 0.0000 |

Pattern 2. VASP's last line for each group, forward and then reversed:

```
   1 F= -.82739304E+03 E0= -.82729948E+03  d E =-.187129E+00
   1 F= -.82739321E+03 E0= -.82729964E+03  d E =-.187140E+00
   1 F= -.82739242E+03 E0= -.82729879E+03  d E =-.187248E+00
   1 F= -.82739181E+03 E0= -.82729831E+03  d E =-.187006E+00
   1 F= -.82739094E+03 E0= -.82729743E+03  d E =-.187022E+00
   1 F= -.82738841E+03 E0= -.82729479E+03  d E =-.187244E+00
   1 F= -.82736739E+03 E0= -.82727390E+03  d E =-.186968E+00
   1 F= -.82736965E+03 E0= -.82727600E+03  d E =-.187307E+00
   1 F= -.82702256E+03 E0= -.82692895E+03  d E =-.187205E+00
   1 F= -.82702946E+03 E0= -.82693592E+03  d E =-.187069E+00
```

| Group | A² (meV) | DFT's work (meV) | S (meV²/eV²) | D (meV²) | Mean square (meV²) | Its λ |
| --- | --- | --- | --- | --- | --- | --- |
| 1 | 0.0081 | 0.35 | 6.353 | 0.012 | 0.103 | 0.0722 |
| 2 | 0.0233 | 2.83 | 21.776 | 0.473 | 0.443 | 0.1608 |
| 3 | 0.0963 | 7.96 | 53.251 | 1.184 | 1.090 | 0.0910 |
| 4 | 0.4779 | 49.55 | 61.637 | 1.390 | 1.265 | 0.0184 |
| 5 | 16.7591 | 736.39 | 2.484 | 0.135 | 0.068 | 0.0000 |

Pattern 3. VASP's last line for each group, forward and then reversed:

```
   1 F= -.82739365E+03 E0= -.82730006E+03  d E =-.187164E+00
   1 F= -.82739254E+03 E0= -.82729898E+03  d E =-.187103E+00
   1 F= -.82739186E+03 E0= -.82729847E+03  d E =-.186791E+00
   1 F= -.82739182E+03 E0= -.82729809E+03  d E =-.187470E+00
   1 F= -.82738645E+03 E0= -.82729301E+03  d E =-.186876E+00
   1 F= -.82738752E+03 E0= -.82729382E+03  d E =-.187399E+00
   1 F= -.82735679E+03 E0= -.82726359E+03  d E =-.186395E+00
   1 F= -.82735783E+03 E0= -.82726386E+03  d E =-.187939E+00
   1 F= -.82704019E+03 E0= -.82694666E+03  d E =-.187059E+00
   1 F= -.82701068E+03 E0= -.82691707E+03  d E =-.187217E+00
```

| Group | A² (meV) | DFT's work (meV) | S (meV²/eV²) | D (meV²) | Mean square (meV²) | Its λ |
| --- | --- | --- | --- | --- | --- | --- |
| 1 | 0.0126 | 0.78 | 25.763 | 0.073 | 0.421 | 0.1910 |
| 2 | 0.0276 | 3.17 | 21.204 | 0.363 | 0.411 | 0.1257 |
| 3 | 0.1463 | 13.67 | 132.399 | 2.814 | 2.682 | 0.1474 |
| 4 | 0.6966 | 72.07 | 76.553 | 2.833 | 1.806 | 0.0180 |
| 5 | 16.7610 | 737.95 | 1.997 | 0.085 | 0.050 | 0.0000 |

Here N = 4 × 1.7951 = 7.1802 per eV, which is kept at every width. Averaged over the patterns:

| Group | r | Frequency times √r (THz) | λ at 0.05 eV | λ at 0.1 eV | λ at 0.15 eV | λ at 0.2 eV | λ at 0.3 eV |
| --- | --- | --- | --- | --- | --- | --- | --- |
| 1 | 1.260 | 2.48 | 0.1294 | 0.1197 | 0.1230 | 0.1233 | 0.1159 |
| 2 | 0.850 | 4.83 | 0.1607 | 0.1532 | 0.1549 | 0.1554 | 0.1560 |
| 3 | 0.893 | 9.48 | 0.1028 | 0.1053 | 0.1087 | 0.1167 | 0.1251 |
| 4 | 1.033 | 33.23 | 0.0171 | 0.0239 | 0.0246 | 0.0241 | 0.0245 |
| 5 | 1.000 | 122.85 | 0.0000 | 0.0000 | 0.0000 | 0.0000 | 0.0000 |
| Sum |  |  | 0.4099 | 0.4022 | 0.4112 | 0.4195 | 0.4216 |

### The small supercell, of 76 atoms

Its vectors are 6.30, 6.50 and 25.13 Å long. The potential's phonons, in THz, are:

```
5.01i 4.70i 3.84i 3.80i 3.37i 2.77i 2.49i 2.15i 0.99i 0.87i 0.76i 0.86 0.97 1.34 1.45 1.56
1.84 1.89 2.03 2.17 2.22 2.32 2.40 2.45 2.51 2.57 2.59 2.63 2.76 2.87 2.87 2.94
3.04 3.10 3.13 3.27 3.31 3.41 3.52 3.69 3.74 3.78 3.86 3.91 4.09 4.11 4.18 4.22
4.29 4.32 4.54 4.62 4.66 4.69 4.70 4.75 4.79 4.89 4.93 5.01 5.03 5.16 5.22 5.26
5.46 5.47 5.58 5.60 5.65 5.73 5.73 5.74 5.88 5.93 5.96 6.02 6.07 6.15 6.21 6.37
6.38 6.40 6.44 6.46 6.49 6.51 6.57 6.61 6.65 6.77 6.80 6.82 6.87 6.88 7.01 7.01
7.08 7.16 7.18 7.18 7.20 7.34 7.41 7.47 7.54 7.61 7.62 7.67 7.70 7.88 7.89 7.97
8.12 8.19 8.41 8.45 8.61 8.73 8.93 8.96 9.14 9.19 9.39 9.60 9.69 9.74 9.86 9.95
10.29 10.38 10.47 10.55 10.68 10.75 10.97 11.08 11.13 11.17 11.32 11.43 11.59 12.06 12.11 12.52
13.95 13.98 14.15 14.79 14.83 14.85 15.22 15.48 17.18 18.96 19.01 19.73 21.19 22.54 22.68 22.96
23.02 23.87 24.13 25.75 26.44 26.75 26.81 26.88 27.31 27.96 28.16 28.34 28.88 29.29 30.18 31.74
31.86 31.86 32.36 33.09 33.24 33.41 33.56 34.32 34.83 37.06 37.46 41.88 41.91 42.58 42.98 44.53
44.75 45.02 45.15 45.77 45.93 47.33 47.83 49.09 49.09 58.18 58.31 66.24 66.48 127.27 127.49 129.92
130.14 130.44 130.53 130.55 130.59 130.66 130.71 131.11 131.16 131.17 131.21 131.23 131.40 131.46 131.47 131.71
131.76
```

| Group | Modes | From (THz) | To (THz) | Geometric mean (THz) | Share on H | Share on Si | Share on Sc | Share on Ti |
| --- | --- | --- | --- | --- | --- | --- | --- | --- |
| 1 | 28 | 0.86 | 3.52 | 2.30 | 0.89 | 0.04 | 0.03 | 0.03 |
| 2 | 70 | 3.69 | 7.70 | 5.72 | 0.66 | 0.10 | 0.10 | 0.14 |
| 3 | 44 | 7.88 | 17.18 | 10.71 | 0.62 | 0.18 | 0.07 | 0.13 |
| 4 | 50 | 18.96 | 58.31 | 32.68 | 0.99 | 0.00 | 0.00 | 0.00 |
| 5 | 22 | 66.24 | 131.76 | 122.80 | 1.00 | 0.00 | 0.00 | 0.00 |

At rest, on a 5×5×1 mesh of 13 distinct wave vectors, VASP gave the lines below. Each batch of displaced runs had its own run at rest, so n and P can differ in their last digits from those shown.

```
       N       E                     dE             d eps       ncg     rms          rms(c)
DAV:   1    -0.414281215364E+03   -0.41428E+03   -0.67617E+00  7320   0.112E+01    0.521E+00
DAV:   2    -0.417013435404E+03   -0.27322E+01   -0.30659E+01  8235   0.171E+01    0.113E+01
DAV:   3    -0.413677857356E+03    0.33356E+01   -0.11916E+01  8160   0.111E+01    0.385E+00
DAV:   4    -0.413715487302E+03   -0.37630E-01   -0.82190E-01  8415   0.383E+00    0.259E+00
DAV:   5    -0.413726415820E+03   -0.10929E-01   -0.17380E-01  8355   0.192E+00    0.172E+00
DAV:   6    -0.413754619515E+03   -0.28204E-01   -0.21025E-01  8295   0.225E+00    0.160E+00
DAV:   7    -0.413722039216E+03    0.32580E-01   -0.22296E-01  8160   0.199E+00    0.711E-01
DAV:   8    -0.413713918335E+03    0.81209E-02   -0.49960E-02  8220   0.832E-01    0.221E-01
DAV:   9    -0.413713803312E+03    0.11502E-03   -0.45086E-03  8160   0.271E-01    0.104E-01
DAV:  10    -0.413713706429E+03    0.96884E-04   -0.13450E-03  8115   0.167E-01    0.804E-02
DAV:  11    -0.413713531075E+03    0.17535E-03   -0.37107E-04  8100   0.966E-02    0.374E-02
DAV:  12    -0.413713439098E+03    0.91977E-04   -0.13555E-04  7800   0.720E-02    0.281E-02
DAV:  13    -0.413713393570E+03    0.45528E-04   -0.93438E-05  7095   0.592E-02    0.177E-02
DAV:  14    -0.413713378657E+03    0.14913E-04   -0.42967E-05  6570   0.351E-02    0.150E-02
DAV:  15    -0.413713363040E+03    0.15617E-04   -0.18690E-05  5430   0.301E-02    0.607E-03
DAV:  16    -0.413713360285E+03    0.27544E-05   -0.16348E-05  5790   0.194E-02
   1 F= -.41371336E+03 E0= -.41368040E+03  d E =-.659215E-01
 E-fermi :   0.9876
```

The root mean square force is 0.024 eV/Å. The levels within 0.45 eV of the Fermi level, measured from it, are:

```
Γ: −0.058 −0.040 0.185 0.310 0.440
(0, 0.2, 0): −0.298 −0.277 −0.128 0.205 0.308
(0, 0.4, 0): 0.067 0.335 0.386
(0.2, −0.4, 0): −0.221 0.270 0.386
(0.2, −0.2, 0): −0.406 −0.220 −0.077 −0.010 0.202 0.436 0.447
(0.2, 0, 0): −0.402 −0.204 −0.078 −0.009 0.203 0.411 0.446
(0.2, 0.2, 0): −0.221 0.269 0.381
(0.2, 0.4, 0): −0.341 0.337 0.403
(0.4, −0.4, 0): −0.388 −0.199 −0.148 0.238 0.327 0.380
(0.4, −0.2, 0): −0.180 −0.128 0.299 0.433
(0.4, 0, 0): −0.378 −0.200 −0.145 0.232 0.314 0.379
(0.4, 0.2, 0): −0.436 −0.211 −0.193 0.299 0.404
(0.4, 0.4, 0): −0.436 −0.209 −0.195 0.303 0.401
```

With Gaussians of 0.15 eV this mesh has n = 3.5974 states per eV and spin, and its pairs of different states have the weight P = 11.5695 per eV².

As an example of the elements, these are the sizes in meV of pattern 1's ΔH among the levels nearest the Fermi level at (0.2, 0, 0), which lie at −0.402, −0.204, −0.078, −0.009, 0.203 and 0.411 eV:

```
Group 1
   0.70    0.42    0.03    0.34    0.01    0.15
   0.42    1.35    0.53    0.39    0.46    0.50
   0.03    0.53    0.65    0.15    0.29    0.69
   0.34    0.39    0.15    1.15    0.20    0.32
   0.01    0.46    0.29    0.20    0.75    0.64
   0.15    0.50    0.69    0.32    0.64    0.70
Group 2
   0.80    1.66    0.32    1.28    0.90    1.54
   1.66    0.90    0.98    1.04    1.66    1.23
   0.32    0.98    0.70    0.63    1.42    1.57
   1.28    1.04    0.63    1.70    0.55    0.82
   0.90    1.66    1.42    0.55    0.70    0.79
   1.54    1.23    1.57    0.82    0.79    0.66
Group 3
   2.79    7.28    2.19    7.42    1.15    4.33
   7.28    6.30    8.32    3.20    0.94    1.83
   2.19    8.32   10.27    2.98    6.16    1.13
   7.42    3.20    2.98    9.09    3.76    6.59
   1.15    0.94    6.16    3.76    7.40    3.88
   4.33    1.83    1.13    6.59    3.88    5.83
Group 4
   8.04    1.16    1.56    1.38    6.80    5.38
   1.16    9.66    4.18    2.60    2.55    6.58
   1.56    4.18    3.63    3.16    6.17    1.67
   1.38    2.60    3.16    3.36    4.97    0.74
   6.80    2.55    6.17    4.97    8.40    0.99
   5.38    6.58    1.67    0.74    0.99    6.88
Group 5
   6.35    0.25    0.34    0.42    0.29    0.19
   0.25    7.10    0.17    0.28    0.18    0.54
   0.34    0.17    7.10    0.15    0.23    0.22
   0.42    0.28    0.15    6.55    0.20    0.27
   0.29    0.18    0.23    0.20    7.10    0.63
   0.19    0.54    0.22    0.27    0.63    8.40
```

Pattern 1. VASP's last line for each group, forward and then reversed:

```
   1 F= -.41371348E+03 E0= -.41368050E+03  d E =-.659549E-01
   1 F= -.41371313E+03 E0= -.41368018E+03  d E =-.659034E-01
   1 F= -.41371276E+03 E0= -.41367969E+03  d E =-.661437E-01
   1 F= -.41371252E+03 E0= -.41367965E+03  d E =-.657281E-01
   1 F= -.41370733E+03 E0= -.41367454E+03  d E =-.655927E-01
   1 F= -.41370675E+03 E0= -.41367362E+03  d E =-.662667E-01
   1 F= -.41368784E+03 E0= -.41365472E+03  d E =-.662270E-01
   1 F= -.41368999E+03 E0= -.41365718E+03  d E =-.656287E-01
   1 F= -.41354391E+03 E0= -.41351095E+03  d E =-.659232E-01
   1 F= -.41355234E+03 E0= -.41351937E+03  d E =-.659426E-01
```

| Group | A² (meV) | DFT's work (meV) | S (meV²/eV²) | D (meV²) | Mean square (meV²) | Its λ |
| --- | --- | --- | --- | --- | --- | --- |
| 1 | 0.0081 | 0.18 | 1.296 | 0.094 | 0.110 | 0.0529 |
| 2 | 0.0311 | 1.66 | 21.240 | 1.405 | 1.790 | 0.2400 |
| 3 | 0.3698 | 14.06 | 234.376 | 5.269 | 18.669 | 0.2044 |
| 4 | 0.9543 | 48.96 | 130.434 | 8.243 | 10.953 | 0.0398 |
| 5 | 15.0608 | 331.10 | 1.410 | 0.161 | 0.126 | 0.0000 |

Pattern 2. VASP's last line for each group, forward and then reversed:

```
   1 F= -.41371302E+03 E0= -.41368005E+03  d E =-.659284E-01
   1 F= -.41371345E+03 E0= -.41368049E+03  d E =-.659344E-01
   1 F= -.41371242E+03 E0= -.41367937E+03  d E =-.661039E-01
   1 F= -.41371156E+03 E0= -.41367867E+03  d E =-.657624E-01
   1 F= -.41370935E+03 E0= -.41367630E+03  d E =-.661062E-01
   1 F= -.41370847E+03 E0= -.41367558E+03  d E =-.657912E-01
   1 F= -.41368605E+03 E0= -.41365305E+03  d E =-.659908E-01
   1 F= -.41368598E+03 E0= -.41365305E+03  d E =-.658624E-01
   1 F= -.41354183E+03 E0= -.41350881E+03  d E =-.660332E-01
   1 F= -.41355361E+03 E0= -.41352070E+03  d E =-.658194E-01
```

| Group | A² (meV) | DFT's work (meV) | S (meV²/eV²) | D (meV²) | Mean square (meV²) | Its λ |
| --- | --- | --- | --- | --- | --- | --- |
| 1 | 0.0091 | 0.30 | 0.986 | 0.067 | 0.083 | 0.0354 |
| 2 | 0.0530 | 3.25 | 25.992 | 1.721 | 2.191 | 0.1725 |
| 3 | 0.2396 | 9.99 | 56.917 | 4.232 | 4.847 | 0.0819 |
| 4 | 1.0439 | 54.78 | 227.327 | 8.952 | 18.515 | 0.0615 |
| 5 | 15.0845 | 332.07 | 0.913 | 0.192 | 0.091 | 0.0000 |

Pattern 3. VASP's last line for each group, forward and then reversed:

```
   1 F= -.41371343E+03 E0= -.41368047E+03  d E =-.659287E-01
   1 F= -.41371312E+03 E0= -.41368015E+03  d E =-.659304E-01
   1 F= -.41371167E+03 E0= -.41367873E+03  d E =-.658896E-01
   1 F= -.41371152E+03 E0= -.41367853E+03  d E =-.659815E-01
   1 F= -.41371142E+03 E0= -.41367848E+03  d E =-.658947E-01
   1 F= -.41371019E+03 E0= -.41367719E+03  d E =-.659997E-01
   1 F= -.41369059E+03 E0= -.41365744E+03  d E =-.662889E-01
   1 F= -.41369071E+03 E0= -.41365792E+03  d E =-.655686E-01
   1 F= -.41353868E+03 E0= -.41350570E+03  d E =-.659499E-01
   1 F= -.41355733E+03 E0= -.41352437E+03  d E =-.659171E-01
```

| Group | A² (meV) | DFT's work (meV) | S (meV²/eV²) | D (meV²) | Mean square (meV²) | Its λ |
| --- | --- | --- | --- | --- | --- | --- |
| 1 | 0.0069 | 0.16 | 0.062 | 0.016 | 0.007 | 0.0037 |
| 2 | 0.0612 | 4.03 | 25.319 | 2.389 | 2.210 | 0.1507 |
| 3 | 0.1471 | 5.50 | 28.472 | 1.781 | 2.389 | 0.0658 |
| 4 | 0.8840 | 45.54 | 119.091 | 5.987 | 9.837 | 0.0386 |
| 5 | 15.0889 | 331.59 | 0.992 | 0.264 | 0.105 | 0.0000 |

Here N = 2 × 1.7951 = 3.5901 per eV, which is kept at every width. Averaged over the patterns:

| Group | r | Frequency times √r (THz) | λ at 0.05 eV | λ at 0.1 eV | λ at 0.15 eV | λ at 0.2 eV | λ at 0.3 eV |
| --- | --- | --- | --- | --- | --- | --- | --- |
| 1 | 0.928 | 2.21 | 0.0108 | 0.0196 | 0.0306 | 0.0354 | 0.0383 |
| 2 | 0.860 | 5.30 | 0.1584 | 0.1720 | 0.1877 | 0.1853 | 0.1840 |
| 3 | 0.887 | 10.08 | 0.1991 | 0.1515 | 0.1173 | 0.1097 | 0.1025 |
| 4 | 1.035 | 33.25 | 0.0652 | 0.0612 | 0.0466 | 0.0386 | 0.0317 |
| 5 | 1.000 | 122.78 | 0.0000 | 0.0000 | 0.0000 | 0.0000 | 0.0000 |
| Sum |  |  | 0.4336 | 0.4043 | 0.3823 | 0.3691 | 0.3565 |

### The coupling and the temperature

| Gaussians' width (eV) | States per eV and atom at the Fermi level | λ in 152 atoms, at a fixed density of states | λ in 76 atoms, at a fixed density of states |
| --- | --- | --- | --- |
| 0.05 | 0.1018 | 0.410 | 0.434 |
| 0.1 | 0.0945 | 0.402 | 0.404 |
| 0.15 | 0.1005 | 0.411 | 0.382 |
| 0.2 | 0.1110 | 0.420 | 0.369 |
| 0.3 | 0.1251 | 0.422 | 0.357 |

The main supercell's patterns give 0.409, 0.342 and 0.482 at 0.15 eV, and their mean is λ = 0.411. Each group's standard deviation over the patterns, as a share of its mean and pooled over the supercells, is 0.67, 0.21, 0.51, 0.37 and 0.19. Times its part of λ and over √3, these give 0.0479, 0.0191, 0.0318, 0.0053 and 0.0000, which in quadrature are the sampling error. The other errors are the difference from the smaller supercell, the average's largest change over the widths at which its mesh keeps half its density of states, and the density of states' error, given above:

| Sampling | Difference from the smaller cell, its sampling included | Gaussians' width in the average | In the density of states | In quadrature |
| --- | --- | --- | --- | --- |
| 0.061 | 0.029 | 0.010 | 0.018 | 0.070 |

At 47.99 K for each THz the groups' frequencies are 119, 232, 455, 1595 and 5896 K. Weighted by their parts of λ, their logarithmic mean is ω_log = 255 K and their root mean square is ω₂ = 483 K.

Allen and Dynes's formula is Tc = f₁ f₂ (ω_log/1.2) exp[−1.04 (1 + λ)/(λ − μ* (1 + 0.62 λ))], with f₁ = [1 + (λ/(2.46 (1 + 3.8 μ*)))^(3/2)]^(1/3) and f₂ = 1 + (ω₂/ω_log − 1) λ²/(λ² + (1.82 (1 + 6.3 μ*) ω₂/ω_log)²). It is zero where the denominator isn't positive. For μ* = 0.1 the denominator is 0.286, f₁ = 1.014 and f₂ = 1.005. In K, at λ and at the two ends of its bar:

| Coulomb repulsion μ*, a setting | At λ = 0.41 | At λ = 0.34 | At λ = 0.48 |
| --- | --- | --- | --- |
| 0 | 6.2 | 3.6 | 9.1 |
| 0.1 | 1.3 | 0.38 | 2.7 |
| 0.13 | 0.58 | 0.11 | 1.6 |
| 0.16 | 0.20 | 0.02 | 0.78 |

The electrons' heat capacity is γT, with γ = (π²k²/3) × 0.0945 per eV and atom × (1 + λ) = 0.314 mJ/K² for a mole of atoms.

The density's relative error, 0.044, moves both factors, and λ's other errors come to 0.068, so γ's bar is 0.223 × √(0.068² + [0.044 × (1 + 2λ)]²) = 0.023 mJ/K². The smaller supercell has ω_log = 362 K.

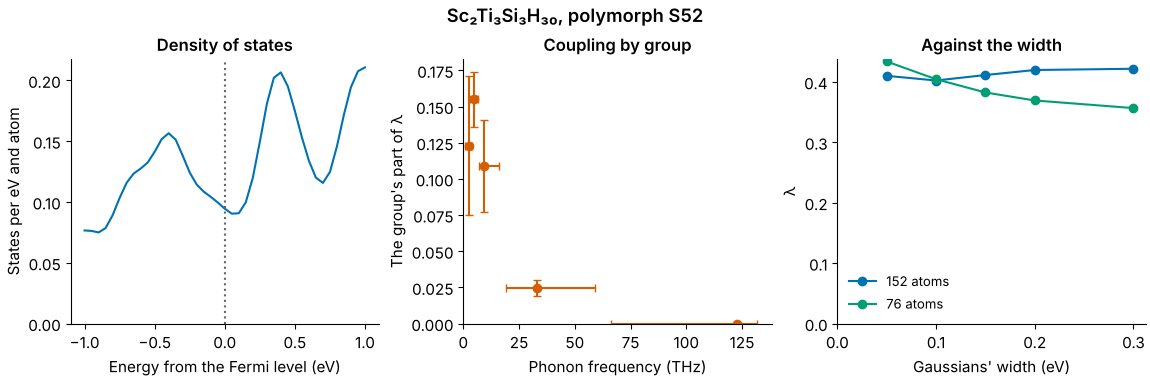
The density of states of both spins, with Gaussians of 0.1 eV (left). Each group of phonons' part of the coupling λ in the main supercell, with its range of frequencies and its sampling error (middle). The whole of λ against the width of the Gaussians that stand for the Fermi surface, at a fixed density of states (right).

### The stiffness from the energies

For harmonic phonons the free energy's rises, forward and reversed, add up to the restoring work. These are the main supercell's, each from its batch's run at rest.

| Pattern | Group | Rise, forward (meV) | Reversed (meV) | Their sum (meV) | DFT's work (meV) |
| --- | --- | --- | --- | --- | --- |
| 1 | 1 | 0.68 | −0.21 | 0.47 | 0.69 |
| 1 | 2 | 0.35 | 2.39 | 2.74 | 3.00 |
| 1 | 3 | 5.35 | 5.80 | 11.15 | 12.47 |
| 1 | 4 | 33.04 | 32.96 | 65.99 | 66.14 |
| 1 | 5 | 365.66 | 370.99 | 736.65 | 739.05 |
| 2 | 1 | 0.22 | 0.06 | 0.27 | 0.35 |
| 2 | 2 | 0.84 | 1.45 | 2.30 | 2.83 |
| 2 | 3 | 2.33 | 4.85 | 7.18 | 7.96 |
| 2 | 4 | 25.87 | 23.61 | 49.48 | 49.55 |
| 2 | 5 | 370.70 | 363.80 | 734.51 | 736.39 |
| 3 | 1 | −0.38 | 0.73 | 0.34 | 0.78 |
| 3 | 2 | 1.40 | 1.44 | 2.84 | 3.17 |
| 3 | 3 | 6.81 | 5.74 | 12.55 | 13.67 |
| 3 | 4 | 36.48 | 35.44 | 71.91 | 72.07 |
| 3 | 5 | 353.07 | 382.58 | 735.65 | 737.95 |

Putting that sum in place of the work gives r a second way, and so each group's frequency and part of λ. Here ± is the standard deviation over the patterns.

| Group | r by the work | r by the energies | Frequency by the energies (K) | Part of λ by the energies |
| --- | --- | --- | --- | --- |
| 1 | 1.260 ± 0.276 | 0.775 ± 0.210 | 93 | 0.1999 |
| 2 | 0.850 ± 0.024 | 0.742 ± 0.034 | 217 | 0.1775 |
| 3 | 0.893 ± 0.096 | 0.808 ± 0.084 | 433 | 0.1202 |
| 4 | 1.033 ± 0.005 | 1.031 ± 0.005 | 1593 | 0.0246 |
| 5 | 1.000 ± 0.002 | 0.997 ± 0.001 | 5887 | 0.0000 |
| Sum |  |  |  | 0.5223 |

These give ω_log = 202 K and ω₂ = 428 K, and with μ* = 0.1 a temperature of 3.0 K.

### Limits

With the stiffness taken from the same runs' energies in place of their forces, λ is 0.52 and not 0.41, the mean phonon is 202 K, and the temperature at μ* = 0.1 is 3.0 K. The soft modes may be anharmonic, or the runs not settled enough for their small energies. Neither value is sure, and the bars leave their difference out.

DFT's calculation of the vibrations finds an imaginary mode at Γ. A group's mean stiffness can't show one such mode, so it is taken as stable here.

So λ, the mean phonon, the Sommerfeld coefficient and the temperatures are all formal, for an undistorted metal without moments.

The main supercell holds 4 of the phonons' wave vectors, and the smaller one 2. In the smaller one, pairs of different states have 89% of the weight, against 79% in the main one, and the states' own shifts stand in for the rest.

The Coulomb repulsion μ* wasn't calculated, so the temperature is given for several settings, and always with the same mean phonon.

Every mode takes its group's mean correction to the stiffness, though the coupling itself softens the modes that couple most. Using the mean therefore tends to underestimate λ, which no bar covers.

The theory is isotropic and harmonic. Spin polarisation, spin fluctuations and spin–orbit coupling are left out, and no bar covers those or the functional's error.

Relaxed in PET-MAD the atoms moved by up to 0.49 Å, so its curvatures were taken at DFT's positions.

Modes that are imaginary or under 0.25 THz in PET-MAD, which need not be so in DFT, are left out: 20 of the supercell's 453.

### Wall time and hardware

Phonons by finite displacements in PET-MAD, supercells of 152 and 76 atoms: 184 s of wall time on 16 virtual x86-64 CPUs (AMD EPYC), loading included
VASP, r²SCAN+rVV10, 38 atoms on 144 wave vectors: 719 s of wall time on 60 virtual x86-64 CPUs
VASP, r²SCAN+rVV10, displaced supercell of 152 atoms on 5 wave vectors: a median of 1032 s of wall time each over 30 runs, on 60 virtual x86-64 CPUs
VASP, r²SCAN+rVV10, displaced supercell of 76 atoms on 13 wave vectors: a median of 492 s of wall time each over 30 runs, on 60 virtual x86-64 CPUs

Further known sources of error: the size of the finite steps or strains; the electrons' incomplete convergence.
